# The melt: density, structure and diffusion: ZrTa2In3F23, polymorph F2

The nominal charges in ZrTa2In3F23 are Zr +4, Ta +5, In +3 and F -1.

Classical molecular dynamics of the melt in a learned interatomic potential, with diffusion from mean squared displacements and viscosity from the Green–Kubo relation. A melt has no memory of a polymorph, so this holds for the composition. The box holds 348 atoms for 82 ps, so the melt cannot part into two liquids or lose a gas as a real one might, and diffusion in so small a box is somewhat too slow. The nuclei are classical, and the potential has no explicit electrons.

A box of 348 atoms was melted at 1920 K and drawn out into a cube. Copies were run at 1.05, 1.2 and 1.35 times 620 K, a working value that was set from the runs on polymorph F2 and is not a melting point. Each settled for 12 ps and was measured for 20 ps at zero pressure, and then ran for 50 ps at its mean volume with a weak thermostat. The time step was 2 fs.

A run is left out if it swelled to over 2.5 times the volume of the crystal at rest, as when something boils off, or if its volume drifted steadily by over 6% from the first three tenths of the measured stretch to the last three. So is any run hotter than one that swelled.

| T (K) | Volume over the crystal's | Drift (%) | Kept |
| --- | --- | --- | --- |
| 650 | 1.26 ± 0.02 | -2.9 | yes |
| 740 | 1.38 ± 0.01 | 1.1 | yes |
| 840 | 1.35 ± 0.02 | 0.0 | yes |

## Density and heat capacity

The enthalpy is measured from the crystal at rest, whose volume is 14.34 Å³ per atom. Errors are from five blocks, and are doubled, since a melt's blocks are correlated. The density is 1.66054 × 42.570/V, where 42.570 is the mean atomic mass.

| T set (K) | T found (K) | Enthalpy (meV/atom) | V (Å³/atom) | Density (g/cm³) |
| --- | --- | --- | --- | --- |
| 650 | 659 | 222.3 ± 4.8 | 18.04 ± 0.30 | 3.919 ± 0.064 |
| 740 | 753 | 244.5 ± 1.0 | 19.75 ± 0.18 | 3.579 ± 0.032 |
| 840 | 847 | 274.6 ± 4.7 | 19.38 ± 0.22 | 3.647 ± 0.042 |

A melt that is still settling, or boiling, shows a drift. These are successive tenths of each measured stretch, as the enthalpy and V.

| Tenth | 650 K | 740 K | 840 K |
| --- | --- | --- | --- |
| 1 | 234.4, 18.63 | 249.8, 19.57 | 278.0, 19.38 |
| 2 | 228.3, 18.49 | 242.5, 19.58 | 279.8, 19.75 |
| 3 | 221.8, 18.42 | 240.0, 19.56 | 272.7, 19.56 |
| 4 | 223.1, 17.79 | 246.3, 19.67 | 266.5, 18.96 |
| 5 | 221.4, 17.79 | 246.7, 19.43 | 270.1, 18.98 |
| 6 | 220.2, 17.63 | 241.3, 20.09 | 266.1, 19.16 |
| 7 | 220.6, 17.68 | 240.6, 20.29 | 273.6, 19.31 |
| 8 | 216.8, 17.95 | 248.9, 19.87 | 283.6, 19.33 |
| 9 | 219.1, 17.98 | 250.9, 20.14 | 277.8, 19.81 |
| 10 | 216.9, 18.00 | 237.7, 19.34 | 278.1, 19.58 |

A straight line's slope is Σ (T − T̄) y / Σ (T − T̄)², with the temperatures found, and its error is from the points' errors or their scatter, whichever is larger. With y = ln V the expansion is 6.77/17672 = 383 ± 338 × 10⁻⁶/K, and with y the enthalpy the heat capacity is 4922/17672 = 0.2785 meV/K per atom, or 3.23 ± 0.42 k.

## Structure

g(r) is the density of one element's atoms at a distance r from another's, over their mean density. It was gathered in steps of 0.05 Å, and is printed in steps of 0.1 Å from the first that isn't empty.

At 650 K:

| r (Å) | F–F | F–Zr | F–In | F–Ta | Zr–Zr | Zr–In | Zr–Ta | In–In | In–Ta | Ta–Ta |
| --- | --- | --- | --- | --- | --- | --- | --- | --- | --- | --- |
| 1.75 | 0 | 0.13 | 0 | 2.57 | 0 | 0 | 0 | 0 | 0 | 0 |
| 1.85 | 0 | 2.79 | 0.20 | 14.11 | 0 | 0 | 0 | 0 | 0 | 0 |
| 1.95 | 0 | 4.57 | 3.87 | 6.30 | 0 | 0 | 0 | 0 | 0 | 0 |
| 2.05 | 0 | 9.15 | 10.29 | 4.58 | 0 | 0 | 0 | 0 | 0 | 0 |
| 2.15 | 0.02 | 7.74 | 7.19 | 1.78 | 0 | 0 | 0 | 0 | 0 | 0 |
| 2.25 | 0.18 | 3.25 | 2.56 | 0.37 | 0 | 0 | 0 | 0 | 0 | 0 |
| 2.35 | 0.68 | 0.96 | 0.75 | 0.09 | 0 | 0 | 0 | 0 | 0 | 0 |
| 2.45 | 1.48 | 0.33 | 0.27 | 0.02 | 0 | 0 | 0 | 0 | 0 | 0 |
| 2.55 | 2.29 | 0.15 | 0.14 | 0.01 | 0 | 0 | 0 | 0 | 0 | 0 |
| 2.65 | 2.71 | 0.04 | 0.10 | 0 | 0 | 0 | 0 | 0 | 0 | 0 |
| 2.75 | 2.65 | 0.05 | 0.09 | 0 | 0 | 0 | 0 | 0 | 0 | 0 |
| 2.85 | 2.30 | 0.05 | 0.09 | 0.01 | 0 | 0 | 0 | 0 | 0 | 0 |
| 2.95 | 1.83 | 0.04 | 0.11 | 0.02 | 0 | 0 | 0 | 0 | 0 | 0 |
| 3.05 | 1.41 | 0.05 | 0.15 | 0.03 | 0 | 0 | 0 | 0.05 | 0.01 | 0 |
| 3.15 | 1.11 | 0.08 | 0.22 | 0.07 | 0 | 0.01 | 0 | 0.43 | 0.05 | 0 |
| 3.25 | 0.93 | 0.15 | 0.32 | 0.13 | 0 | 0.27 | 0 | 1.20 | 0.21 | 0 |
| 3.35 | 0.79 | 0.22 | 0.42 | 0.19 | 0.05 | 1.34 | 0 | 1.60 | 0.43 | 0 |
| 3.45 | 0.69 | 0.30 | 0.59 | 0.32 | 0.69 | 2.70 | 0.05 | 1.22 | 0.50 | 0 |
| 3.55 | 0.66 | 0.48 | 0.71 | 0.46 | 1.18 | 1.74 | 0.05 | 1.06 | 0.39 | 0 |
| 3.65 | 0.72 | 0.61 | 0.87 | 0.62 | 0.87 | 1.15 | 0.07 | 1.78 | 0.40 | 0 |
| 3.75 | 0.80 | 0.83 | 1.06 | 0.79 | 0.87 | 1.74 | 0.16 | 3.32 | 0.91 | 0.09 |
| 3.85 | 0.91 | 1.04 | 1.15 | 0.89 | 1.87 | 3.55 | 0.63 | 4.77 | 2.05 | 0.24 |
| 3.95 | 0.94 | 1.15 | 1.22 | 1.00 | 4.15 | 6.10 | 1.21 | 5.73 | 3.69 | 0.55 |
| 4.05 | 0.94 | 1.35 | 1.30 | 1.10 | 6.80 | 6.63 | 1.67 | 4.42 | 3.85 | 0.62 |
| 4.15 | 0.89 | 1.40 | 1.36 | 1.16 | 7.05 | 4.67 | 1.24 | 2.21 | 2.46 | 0.36 |
| 4.25 | 0.80 | 1.46 | 1.43 | 1.18 | 4.68 | 2.27 | 0.85 | 0.89 | 1.06 | 0.18 |
| 4.35 | 0.74 | 1.49 | 1.54 | 1.23 | 2.21 | 0.83 | 0.34 | 0.29 | 0.46 | 0.18 |
| 4.45 | 0.75 | 1.53 | 1.63 | 1.23 | 0.65 | 0.34 | 0.22 | 0.18 | 0.28 | 0.20 |
| 4.55 | 0.80 | 1.55 | 1.62 | 1.25 | 0.13 | 0.26 | 0.24 | 0.23 | 0.23 | 0.35 |
| 4.65 | 0.84 | 1.51 | 1.58 | 1.19 | 0.13 | 0.35 | 0.28 | 0.30 | 0.32 | 0.56 |
| 4.75 | 0.91 | 1.40 | 1.43 | 1.09 | 0.10 | 0.29 | 0.35 | 0.36 | 0.36 | 0.85 |
| 4.85 | 1.00 | 1.33 | 1.26 | 1.04 | 0.14 | 0.42 | 0.52 | 0.50 | 0.49 | 1.25 |
| 4.95 | 1.07 | 1.18 | 1.12 | 0.97 | 0.02 | 0.43 | 0.76 | 0.66 | 0.60 | 1.65 |
| 5.05 | 1.13 | 1.04 | 0.97 | 0.89 | 0.15 | 0.67 | 0.94 | 0.87 | 0.79 | 1.72 |
| 5.15 | 1.18 | 0.88 | 0.85 | 0.85 | 0.29 | 0.77 | 1.13 | 1.02 | 0.85 | 1.98 |
| 5.25 | 1.20 | 0.79 | 0.80 | 0.81 | 0.34 | 0.91 | 1.27 | 1.14 | 0.88 | 2.47 |
| 5.35 | 1.21 | 0.76 | 0.78 | 0.77 | 0.81 | 0.99 | 1.37 | 1.27 | 0.94 | 2.47 |
| 5.45 | 1.17 | 0.74 | 0.80 | 0.78 | 0.77 | 1.19 | 1.39 | 1.21 | 0.97 | 2.38 |
| 5.55 | 1.15 | 0.79 | 0.84 | 0.84 | 1.12 | 1.23 | 1.14 | 1.21 | 0.98 | 2.10 |
| 5.65 | 1.10 | 0.86 | 0.96 | 0.86 | 1.08 | 1.39 | 1.08 | 1.15 | 1.04 | 2.03 |
| 5.75 | 1.06 | 0.96 | 1.04 | 0.95 | 1.24 | 1.45 | 1.04 | 1.18 | 1.01 | 1.99 |
| 5.85 | 1.02 | 1.10 | 1.10 | 1.02 | 0.91 | 1.36 | 1.01 | 1.17 | 0.95 | 1.82 |
| 5.95 | 0.99 | 1.16 | 1.08 | 1.05 | 1.02 | 1.41 | 0.92 | 1.10 | 0.91 | 1.64 |

At 740 K:

| r (Å) | F–F | F–Zr | F–In | F–Ta | Zr–Zr | Zr–In | Zr–Ta | In–In | In–Ta | Ta–Ta |
| --- | --- | --- | --- | --- | --- | --- | --- | --- | --- | --- |
| 1.75 | 0 | 0.17 | 0 | 3.49 | 0 | 0 | 0 | 0 | 0 | 0 |
| 1.85 | 0 | 3.60 | 0.27 | 14.96 | 0 | 0 | 0 | 0 | 0 | 0 |
| 1.95 | 0 | 5.90 | 4.56 | 7.29 | 0 | 0 | 0 | 0 | 0 | 0 |
| 2.05 | 0 | 9.29 | 10.87 | 4.39 | 0 | 0 | 0 | 0 | 0 | 0 |
| 2.15 | 0.03 | 7.48 | 7.58 | 1.76 | 0 | 0 | 0 | 0 | 0 | 0 |
| 2.25 | 0.20 | 3.20 | 2.88 | 0.45 | 0 | 0 | 0 | 0 | 0 | 0 |
| 2.35 | 0.71 | 1.04 | 0.97 | 0.09 | 0 | 0 | 0 | 0 | 0 | 0 |
| 2.45 | 1.58 | 0.43 | 0.38 | 0.01 | 0 | 0 | 0 | 0 | 0 | 0 |
| 2.55 | 2.42 | 0.22 | 0.20 | 0 | 0 | 0 | 0 | 0 | 0 | 0 |
| 2.65 | 2.92 | 0.11 | 0.12 | 0 | 0 | 0 | 0 | 0 | 0 | 0 |
| 2.75 | 2.90 | 0.07 | 0.12 | 0 | 0 | 0 | 0 | 0 | 0 | 0 |
| 2.85 | 2.44 | 0.07 | 0.12 | 0.01 | 0 | 0 | 0 | 0 | 0 | 0 |
| 2.95 | 1.96 | 0.08 | 0.16 | 0.02 | 0 | 0 | 0 | 0.01 | 0 | 0 |
| 3.05 | 1.52 | 0.09 | 0.20 | 0.04 | 0 | 0.02 | 0 | 0.04 | 0.02 | 0 |
| 3.15 | 1.17 | 0.12 | 0.28 | 0.07 | 0.06 | 0.08 | 0 | 0.19 | 0.07 | 0 |
| 3.25 | 0.94 | 0.18 | 0.37 | 0.12 | 1.03 | 0.63 | 0 | 0.62 | 0.29 | 0 |
| 3.35 | 0.81 | 0.24 | 0.50 | 0.20 | 1.89 | 1.77 | 0.08 | 0.91 | 0.69 | 0 |
| 3.45 | 0.70 | 0.36 | 0.65 | 0.34 | 3.06 | 2.63 | 0.09 | 0.95 | 0.73 | 0 |
| 3.55 | 0.70 | 0.51 | 0.83 | 0.48 | 2.80 | 1.97 | 0.22 | 1.40 | 0.44 | 0.01 |
| 3.65 | 0.76 | 0.71 | 1.02 | 0.63 | 1.70 | 1.67 | 0.12 | 2.72 | 0.52 | 0.01 |
| 3.75 | 0.88 | 0.91 | 1.14 | 0.74 | 0.65 | 2.28 | 0.14 | 4.81 | 1.23 | 0.05 |
| 3.85 | 0.95 | 1.00 | 1.31 | 0.83 | 0.70 | 3.74 | 0.39 | 6.59 | 2.44 | 0.31 |
| 3.95 | 0.97 | 1.21 | 1.37 | 0.93 | 1.94 | 5.56 | 0.98 | 6.83 | 3.40 | 0.44 |
| 4.05 | 0.98 | 1.35 | 1.49 | 1.01 | 3.43 | 6.39 | 1.67 | 5.21 | 3.25 | 0.83 |
| 4.15 | 0.92 | 1.39 | 1.51 | 1.11 | 3.68 | 5.09 | 1.48 | 2.82 | 2.02 | 0.47 |
| 4.25 | 0.82 | 1.50 | 1.55 | 1.11 | 2.60 | 2.51 | 0.94 | 1.26 | 0.96 | 0.22 |
| 4.35 | 0.77 | 1.60 | 1.60 | 1.17 | 0.90 | 1.03 | 0.38 | 0.55 | 0.41 | 0.23 |
| 4.45 | 0.78 | 1.64 | 1.68 | 1.15 | 0.25 | 0.53 | 0.38 | 0.39 | 0.30 | 0.22 |
| 4.55 | 0.81 | 1.65 | 1.70 | 1.19 | 0.18 | 0.32 | 0.29 | 0.25 | 0.30 | 0.34 |
| 4.65 | 0.86 | 1.65 | 1.62 | 1.15 | 0.14 | 0.49 | 0.48 | 0.35 | 0.29 | 0.72 |
| 4.75 | 0.96 | 1.58 | 1.56 | 1.13 | 0.16 | 0.63 | 0.59 | 0.54 | 0.39 | 0.89 |
| 4.85 | 1.02 | 1.41 | 1.36 | 1.04 | 0.23 | 0.71 | 0.58 | 0.76 | 0.51 | 1.33 |
| 4.95 | 1.11 | 1.30 | 1.22 | 0.95 | 0.37 | 0.85 | 0.78 | 0.86 | 0.54 | 1.36 |
| 5.05 | 1.17 | 1.16 | 1.06 | 0.88 | 0.67 | 1.00 | 0.87 | 1.00 | 0.61 | 1.59 |
| 5.15 | 1.22 | 1.05 | 0.96 | 0.82 | 0.71 | 1.13 | 1.07 | 1.09 | 0.68 | 1.65 |
| 5.25 | 1.23 | 0.89 | 0.88 | 0.78 | 1.23 | 1.36 | 0.96 | 1.10 | 0.78 | 1.87 |
| 5.35 | 1.22 | 0.86 | 0.85 | 0.75 | 1.42 | 1.37 | 1.05 | 1.12 | 0.85 | 1.93 |
| 5.45 | 1.21 | 0.84 | 0.87 | 0.76 | 1.92 | 1.50 | 1.16 | 1.11 | 0.92 | 1.94 |
| 5.55 | 1.15 | 0.86 | 0.95 | 0.81 | 1.80 | 1.55 | 1.02 | 1.19 | 0.95 | 1.93 |
| 5.65 | 1.14 | 0.92 | 1.07 | 0.84 | 2.07 | 1.49 | 0.94 | 1.15 | 1.00 | 1.96 |
| 5.75 | 1.07 | 1.00 | 1.12 | 0.91 | 2.25 | 1.49 | 0.82 | 1.10 | 1.07 | 1.76 |
| 5.85 | 1.05 | 1.08 | 1.17 | 0.96 | 1.60 | 1.43 | 0.91 | 1.10 | 0.95 | 1.72 |
| 5.95 | 1.03 | 1.11 | 1.13 | 1.02 | 2.47 | 1.43 | 0.84 | 1.06 | 0.96 | 1.63 |

At 840 K:

| r (Å) | F–F | F–Zr | F–In | F–Ta | Zr–Zr | Zr–In | Zr–Ta | In–In | In–Ta | Ta–Ta |
| --- | --- | --- | --- | --- | --- | --- | --- | --- | --- | --- |
| 1.65 | 0 | 0 | 0 | 0.01 | 0 | 0 | 0 | 0 | 0 | 0 |
| 1.75 | 0 | 0.23 | 0 | 3.60 | 0 | 0 | 0 | 0 | 0 | 0 |
| 1.85 | 0 | 3.20 | 0.43 | 14.26 | 0 | 0 | 0 | 0 | 0 | 0 |
| 1.95 | 0 | 6.23 | 4.66 | 6.95 | 0 | 0 | 0 | 0 | 0 | 0 |
| 2.05 | 0 | 9.07 | 10.16 | 4.34 | 0 | 0 | 0 | 0 | 0 | 0 |
| 2.15 | 0.05 | 7.04 | 7.09 | 2.01 | 0 | 0 | 0 | 0 | 0 | 0 |
| 2.25 | 0.28 | 3.26 | 2.96 | 0.54 | 0 | 0 | 0 | 0 | 0 | 0 |
| 2.35 | 0.84 | 1.13 | 1.07 | 0.13 | 0 | 0 | 0 | 0 | 0 | 0 |
| 2.45 | 1.66 | 0.38 | 0.45 | 0.04 | 0 | 0 | 0 | 0 | 0 | 0 |
| 2.55 | 2.35 | 0.15 | 0.21 | 0.02 | 0 | 0 | 0 | 0 | 0 | 0 |
| 2.65 | 2.68 | 0.10 | 0.18 | 0.01 | 0 | 0 | 0 | 0 | 0 | 0 |
| 2.75 | 2.66 | 0.07 | 0.15 | 0.01 | 0 | 0 | 0 | 0 | 0 | 0 |
| 2.85 | 2.34 | 0.05 | 0.15 | 0.01 | 0 | 0 | 0 | 0 | 0 | 0 |
| 2.95 | 1.86 | 0.08 | 0.15 | 0.02 | 0 | 0 | 0 | 0.04 | 0.01 | 0 |
| 3.05 | 1.47 | 0.10 | 0.20 | 0.03 | 0 | 0.01 | 0 | 0.04 | 0.04 | 0 |
| 3.15 | 1.18 | 0.12 | 0.27 | 0.07 | 0 | 0.04 | 0 | 0.32 | 0.20 | 0 |
| 3.25 | 0.95 | 0.20 | 0.35 | 0.12 | 0 | 0.38 | 0 | 0.78 | 0.48 | 0 |
| 3.35 | 0.81 | 0.27 | 0.48 | 0.17 | 0.32 | 1.23 | 0 | 1.17 | 0.67 | 0 |
| 3.45 | 0.74 | 0.38 | 0.59 | 0.29 | 1.00 | 2.08 | 0.04 | 1.24 | 0.96 | 0.01 |
| 3.55 | 0.69 | 0.56 | 0.76 | 0.43 | 1.61 | 1.79 | 0.02 | 1.32 | 0.74 | 0.02 |
| 3.65 | 0.77 | 0.70 | 0.92 | 0.54 | 1.16 | 1.81 | 0.02 | 2.24 | 0.70 | 0.02 |
| 3.75 | 0.84 | 0.96 | 1.08 | 0.68 | 1.49 | 2.43 | 0.23 | 3.50 | 1.16 | 0.10 |
| 3.85 | 0.93 | 1.08 | 1.26 | 0.80 | 1.97 | 4.37 | 0.55 | 5.35 | 1.99 | 0.28 |
| 3.95 | 0.96 | 1.20 | 1.35 | 0.91 | 3.44 | 6.21 | 1.18 | 5.99 | 2.89 | 0.59 |
| 4.05 | 0.95 | 1.38 | 1.40 | 0.99 | 4.79 | 7.01 | 1.87 | 5.42 | 2.76 | 0.69 |
| 4.15 | 0.90 | 1.41 | 1.48 | 1.06 | 5.44 | 4.88 | 1.70 | 3.32 | 1.73 | 0.49 |
| 4.25 | 0.82 | 1.49 | 1.54 | 1.09 | 3.64 | 2.50 | 0.95 | 1.41 | 0.93 | 0.17 |
| 4.35 | 0.79 | 1.55 | 1.64 | 1.18 | 1.55 | 1.05 | 0.47 | 0.69 | 0.45 | 0.20 |
| 4.45 | 0.79 | 1.53 | 1.65 | 1.17 | 0.42 | 0.57 | 0.22 | 0.45 | 0.25 | 0.25 |
| 4.55 | 0.82 | 1.63 | 1.62 | 1.15 | 0.26 | 0.44 | 0.19 | 0.41 | 0.24 | 0.46 |
| 4.65 | 0.88 | 1.63 | 1.58 | 1.12 | 0.17 | 0.42 | 0.17 | 0.52 | 0.26 | 0.49 |
| 4.75 | 0.94 | 1.52 | 1.49 | 1.08 | 0.24 | 0.55 | 0.22 | 0.69 | 0.29 | 0.73 |
| 4.85 | 1.02 | 1.36 | 1.35 | 1.04 | 0.33 | 0.68 | 0.38 | 0.82 | 0.38 | 0.95 |
| 4.95 | 1.08 | 1.24 | 1.17 | 0.98 | 0.46 | 0.95 | 0.56 | 0.96 | 0.48 | 1.35 |
| 5.05 | 1.13 | 1.04 | 1.04 | 0.88 | 0.51 | 1.02 | 0.56 | 1.08 | 0.49 | 1.78 |
| 5.15 | 1.17 | 0.95 | 0.93 | 0.85 | 0.88 | 1.19 | 0.70 | 1.27 | 0.65 | 2.03 |
| 5.25 | 1.20 | 0.88 | 0.86 | 0.81 | 1.25 | 1.30 | 0.85 | 1.20 | 0.73 | 2.01 |
| 5.35 | 1.19 | 0.80 | 0.85 | 0.80 | 1.46 | 1.50 | 0.72 | 1.39 | 0.76 | 2.27 |
| 5.45 | 1.17 | 0.80 | 0.84 | 0.79 | 1.59 | 1.59 | 0.86 | 1.30 | 0.80 | 2.20 |
| 5.55 | 1.15 | 0.86 | 0.90 | 0.83 | 1.76 | 1.60 | 0.85 | 1.24 | 0.86 | 2.20 |
| 5.65 | 1.11 | 0.89 | 1.00 | 0.89 | 1.57 | 1.78 | 0.89 | 1.32 | 0.87 | 2.12 |
| 5.75 | 1.07 | 1.01 | 1.07 | 0.93 | 1.33 | 1.72 | 0.86 | 1.18 | 0.88 | 2.10 |
| 5.85 | 1.05 | 1.09 | 1.13 | 0.99 | 1.60 | 1.74 | 0.93 | 1.00 | 0.80 | 2.09 |
| 5.95 | 1.02 | 1.18 | 1.13 | 1.04 | 1.25 | 1.59 | 0.82 | 1.00 | 0.85 | 1.88 |

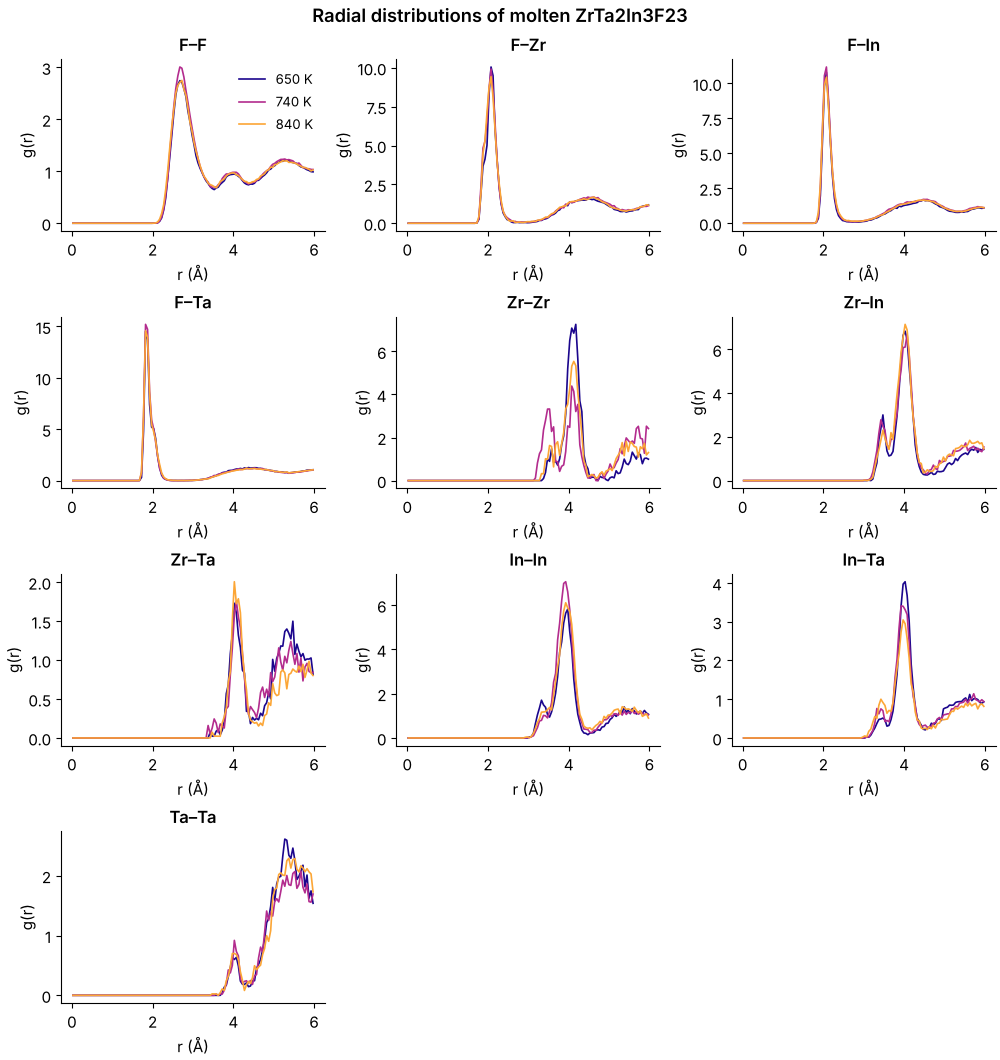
The radial distribution of each pair of elements in molten ZrTa2In3F23, at 650, 740 and 840 K.

The number of neighbours is the integral of 4πr²ρ g(r) out to the minimum after the first peak, on the finer steps. A peak under 0.8 doesn't count, and a pair is left out unless g(r), smoothed, then falls to under 1 and under 0.6 of the peak within the range gathered.

| T (K) | Pair | Peak (Å) | Height | Minimum (Å) | Of the second round the first | Of the first round the second |
| --- | --- | --- | --- | --- | --- | --- |
| 650 | F–F | 2.68 | 2.7 | 3.55 | 8.69 | 8.69 |
| 740 | F–F | 2.68 | 3.0 | 3.55 | 8.44 | 8.44 |
| 840 | F–F | 2.73 | 2.7 | 3.55 | 8.39 | 8.39 |
| 650 | F–Zr | 2.08 | 10.1 | 3.00 | 0.31 | 7.05 |
| 740 | F–Zr | 2.08 | 9.9 | 2.85 | 0.30 | 6.88 |
| 840 | F–Zr | 2.08 | 9.4 | 2.85 | 0.30 | 6.86 |
| 650 | F–In | 2.08 | 10.8 | 2.85 | 0.82 | 6.26 |
| 740 | F–In | 2.08 | 11.2 | 2.80 | 0.82 | 6.27 |
| 840 | F–In | 2.08 | 10.5 | 2.90 | 0.83 | 6.33 |
| 650 | F–Ta | 1.83 | 14.5 | 2.75 | 0.53 | 6.09 |
| 740 | F–Ta | 1.83 | 15.2 | 2.60 | 0.52 | 6.00 |
| 840 | F–Ta | 1.83 | 14.6 | 2.80 | 0.53 | 6.05 |
| 650 | Zr–Zr | 4.17 | 7.3 | 5.00 | 1.26 | 1.26 |
| 740 | Zr–Zr | 3.53 | 3.3 | 3.80 | 0.30 | 0.30 |
| 840 | Zr–Zr | 4.12 | 5.5 | 4.70 | 0.98 | 0.98 |
| 840 | Zr–In | 4.03 | 7.1 | 4.60 | 3.82 | 1.27 |
| 650 | Zr–Ta | 4.03 | 1.7 | 4.55 | 0.53 | 0.26 |
| 740 | Zr–Ta | 4.08 | 1.8 | 4.55 | 0.51 | 0.26 |
| 840 | Zr–Ta | 4.03 | 2.0 | 4.65 | 0.57 | 0.28 |
| 740 | In–In | 3.93 | 7.1 | 4.60 | 3.53 | 3.53 |
| 840 | In–In | 3.93 | 6.1 | 4.55 | 3.40 | 3.40 |
| 650 | In–Ta | 4.03 | 4.0 | 4.55 | 1.28 | 1.91 |
| 740 | In–Ta | 3.93 | 3.4 | 4.60 | 1.16 | 1.74 |
| 840 | In–Ta | 3.98 | 3.0 | 4.60 | 1.10 | 1.65 |

## Diffusion

The mean squared displacement of F, in Å²:

| Time (ps) | 650 K | 740 K | 840 K |
| --- | --- | --- | --- |
| 0.1 | 0.22 | 0.26 | 0.30 |
| 0.2 | 0.38 | 0.46 | 0.54 |
| 0.3 | 0.50 | 0.61 | 0.74 |
| 0.4 | 0.58 | 0.73 | 0.91 |
| 0.7 | 0.75 | 1.00 | 1.31 |
| 1.2 | 0.85 | 1.21 | 1.71 |
| 1.9 | 0.91 | 1.40 | 2.06 |
| 3.1 | 1.04 | 1.64 | 2.50 |
| 5.0 | 1.23 | 1.94 | 3.02 |
| 7.5 | 1.44 | 2.26 | 3.51 |
| 10.0 | 1.63 | 2.59 | 3.85 |
| 12.5 | 1.80 | 2.94 | 4.29 |
| 15.0 | 2.01 | 3.23 | 4.75 |
| 17.5 | 2.10 | 3.50 | 5.23 |
| 20.0 | 2.27 | 3.66 | 5.48 |

The mean squared displacement of Zr, in Å²:

| Time (ps) | 650 K | 740 K | 840 K |
| --- | --- | --- | --- |
| 0.1 | 0.06 | 0.08 | 0.09 |
| 0.2 | 0.11 | 0.15 | 0.16 |
| 0.3 | 0.14 | 0.20 | 0.22 |
| 0.4 | 0.16 | 0.24 | 0.26 |
| 0.7 | 0.18 | 0.28 | 0.32 |
| 1.2 | 0.19 | 0.32 | 0.37 |
| 1.9 | 0.19 | 0.34 | 0.41 |
| 3.1 | 0.22 | 0.39 | 0.48 |
| 5.0 | 0.26 | 0.45 | 0.60 |
| 7.5 | 0.28 | 0.46 | 0.69 |
| 10.0 | 0.34 | 0.52 | 0.73 |
| 12.5 | 0.37 | 0.54 | 0.82 |
| 15.0 | 0.38 | 0.68 | 0.87 |
| 17.5 | 0.40 | 0.62 | 0.95 |
| 20.0 | 0.45 | 0.67 | 0.97 |

The mean squared displacement of In, in Å²:

| Time (ps) | 650 K | 740 K | 840 K |
| --- | --- | --- | --- |
| 0.1 | 0.07 | 0.08 | 0.09 |
| 0.2 | 0.13 | 0.15 | 0.17 |
| 0.3 | 0.16 | 0.20 | 0.23 |
| 0.4 | 0.19 | 0.23 | 0.28 |
| 0.7 | 0.21 | 0.29 | 0.35 |
| 1.2 | 0.21 | 0.32 | 0.41 |
| 1.9 | 0.22 | 0.36 | 0.46 |
| 3.1 | 0.26 | 0.40 | 0.54 |
| 5.0 | 0.30 | 0.45 | 0.61 |
| 7.5 | 0.33 | 0.48 | 0.66 |
| 10.0 | 0.39 | 0.49 | 0.76 |
| 12.5 | 0.42 | 0.56 | 0.83 |
| 15.0 | 0.45 | 0.60 | 0.88 |
| 17.5 | 0.50 | 0.61 | 0.97 |
| 20.0 | 0.53 | 0.65 | 1.05 |

The mean squared displacement of Ta, in Å²:

| Time (ps) | 650 K | 740 K | 840 K |
| --- | --- | --- | --- |
| 0.1 | 0.05 | 0.06 | 0.07 |
| 0.2 | 0.15 | 0.18 | 0.22 |
| 0.3 | 0.26 | 0.31 | 0.39 |
| 0.4 | 0.36 | 0.43 | 0.56 |
| 0.7 | 0.55 | 0.72 | 0.98 |
| 1.2 | 0.63 | 0.96 | 1.40 |
| 1.9 | 0.66 | 1.09 | 1.67 |
| 3.1 | 0.74 | 1.23 | 1.98 |
| 5.0 | 0.85 | 1.40 | 2.31 |
| 7.5 | 0.97 | 1.56 | 2.65 |
| 10.0 | 1.06 | 1.78 | 2.70 |
| 12.5 | 1.19 | 2.00 | 3.09 |
| 15.0 | 1.34 | 2.10 | 3.32 |
| 17.5 | 1.31 | 2.32 | 3.79 |
| 20.0 | 1.41 | 2.42 | 3.84 |

D is a sixth of the slope between a tenth and four tenths of the run, with an error from resampling the atoms. The table has it in 10⁻⁵ cm²/s, which is a tenth of an Å²/ps.

| Element | 650 K | 740 K | 840 K |
| --- | --- | --- | --- |
| F | under 0.11 ± 0.01 | under 0.20 ± 0.02 | 0.28 ± 0.03 |
| Zr | under 0.02 ± 0.01 | under 0.03 ± 0.01 | under 0.04 ± 0.01 |
| In | under 0.03 ± 0.01 | under 0.02 ± 0.01 | under 0.05 ± 0.01 |
| Ta | under 0.06 ± 0.02 | under 0.12 ± 0.04 | under 0.18 ± 0.08 |

At 650, 740 and 840 K some element had moved under 2 Å by the end of that stretch. The melt is then too thick, or too near a glass, for a viscosity from a run this short, and the small values of D are upper limits.

No ionic conductivity is given for a run that isn't fluid, or in which 3% of the anions or more are bonded to one another.

## Viscosity

The viscosity is V/kT times the integral of a shear stress's correlation with itself. Five independent shear stresses were followed, each in two halves of the run, and the error is the standard error of those ten. The table has the integral in mPa s against its upper limit.

| Limit (ps) | 650 K | 740 K | 840 K |
| --- | --- | --- | --- |
| 0.2 | 3.27 ± 0.92 | 2.14 ± 0.29 | 1.93 ± 0.24 |
| 0.4 | 5.31 ± 1.89 | 3.18 ± 0.63 | 2.73 ± 0.57 |
| 0.6 | 7.33 ± 2.83 | 4.02 ± 0.99 | 3.46 ± 0.88 |
| 0.8 | 9.48 ± 3.75 | 4.86 ± 1.36 | 4.19 ± 1.18 |
| 1.0 | 11.47 ± 4.70 | 5.71 ± 1.71 | 4.95 ± 1.46 |
| 1.2 | 13.47 ± 5.68 | 6.63 ± 2.04 | 5.69 ± 1.73 |
| 1.4 | 15.57 ± 6.66 | 7.75 ± 2.34 | 6.43 ± 2.00 |
| 1.6 | 17.66 ± 7.63 | 8.80 ± 2.61 | 7.20 ± 2.23 |
| 1.8 | 19.69 ± 8.63 | 9.75 ± 2.91 | 7.94 ± 2.47 |
| 2.0 | 21.71 ± 9.59 | 10.51 ± 3.25 | 8.51 ± 2.72 |
| 2.2 | 23.60 ± 10.53 | 11.31 ± 3.56 | 9.26 ± 2.96 |
| 2.4 | 25.51 ± 11.51 | 12.09 ± 3.87 | 9.97 ± 3.20 |
| 2.6 | 27.30 ± 12.49 | 13.05 ± 4.16 | 10.62 ± 3.46 |
| 2.8 | 29.09 ± 13.47 | 14.00 ± 4.44 | 11.33 ± 3.70 |
| 3.0 | 31.00 ± 14.48 | 14.83 ± 4.70 | 12.00 ± 3.94 |
| 3.2 | 32.82 ± 15.50 | 15.53 ± 4.98 | 12.51 ± 4.18 |
| 3.4 | 34.62 ± 16.47 | 16.26 ± 5.25 | 13.03 ± 4.40 |
| 3.6 | 36.42 ± 17.49 | 16.93 ± 5.57 | 13.57 ± 4.60 |
| 3.8 | 38.27 ± 18.49 | 17.58 ± 5.86 | 14.16 ± 4.83 |
| 4.0 | 40.01 ± 19.47 | 18.37 ± 6.10 | 14.71 ± 5.02 |

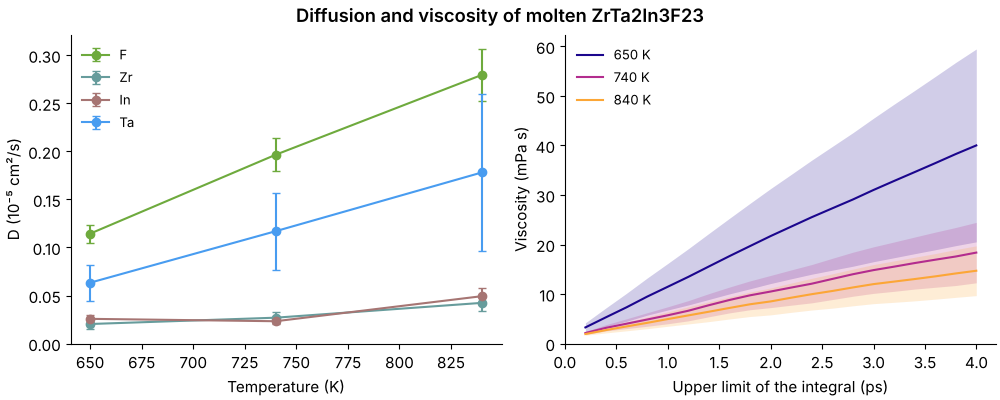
Each element's diffusion coefficient in molten ZrTa2In3F23 against temperature (left), and the Green–Kubo integral of its shear stress with its standard error (right). Its noise grows with the limit, so a viscosity is read from the first stretch that rises by under 15%, if there is one, and leaves out any later drift.

Noise grows with the limit, so the value taken is the mean over the first stretch, from 0.6, 1, 1.4 or 2 ps to twice that, in which the integral rises by under 15%. Half that stretch's change is added to its error in quadrature. Failing such a stretch the last is used, and gives only a lower limit if the rise is larger than the error. At 650 K it is not resolved. At 740 K it is not resolved. At 840 K it is not resolved.
